# Polymorphs under pressure: Dy5Al2N3F12, polymorph S1

DFT here is VASP in r²SCAN+rVV10.

The nominal charges in Dy5Al2N3F12 are Dy +3, Al +3, N -3 and F -1.

## The polymorphs of Dy5Al2N3F12 under pressure

Pressure favours the denser polymorph, since its free energy rises at a rate equal to its volume. All are counted from S1, which has the lowest free energy at 300 K among those calculated in DFT, though it need not have the lowest static energy. To first order, one that lies ΔF above it and differs in volume by ΔV overtakes it at P = −ΔF/ΔV, where one GPa times one Å³ is 6.2415 meV. The static energy ΔE gives a second estimate, without vibrations or the orderings' entropy.

No new runs are needed for this. A static energy is that of the polymorph's lowest state, as it was relaxed for the ranking in r²SCAN+rVV10, with the 4f shell of Dy in the core, with no spin–orbit coupling, and a volume is the mean over its states by their shares at 300 K. The free energies are those of the polymorphs' ranking, which adds the learned potential's harmonic vibrations and the orderings' entropy to DFT's energies. A relaxation settles a volume only roughly, so a ΔV within a chosen 0.5%, here 0.066 Å³/atom, is taken to leave the crossing unresolved.

| polymorph | volume (Å³/atom) | ΔV (Å³/atom) | ΔF at 300 K (meV/atom) | static ΔE (meV/atom) | crossing at 300 K (GPa) | static crossing (GPa) |
| --- | --- | --- | --- | --- | --- | --- |
| S1 | 13.226 | 0.000 | 0.00 | 0.00 | — | — |
| S2 | 13.213 | -0.013 | +7.87 | +7.52 | unresolved | unresolved |
| S4 | 13.108 | -0.118 | +9.53 | +8.98 | 12.94 | 12.19 |
| S6 | 13.322 | +0.096 | +10.42 | +10.36 | none | none |
| S8 | 13.090 | -0.136 | +10.97 | +9.95 | 12.92 | 11.72 |
| S5 | 13.346 | +0.120 | +12.08 | +11.30 | none | none |
| S3 | 13.662 | +0.436 | +13.79 | +13.13 | none | none |
| S7 | 13.330 | +0.104 | +16.05 | +16.09 | none | none |
| S21 | 13.876 | +0.650 | +18.94 | +21.45 | none | none |
| S61 | 13.916 | +0.690 | +19.42 | +22.92 | none | none |
| S303 | 12.608 | -0.618 | +32.21 | +30.04 | 8.35 | 7.79 |
| S704 | 13.275 | +0.049 | +34.49 | +31.37 | unresolved | unresolved |
| S526 | 12.098 | -1.128 | +35.86 | +31.50 | 5.09 | 4.47 |

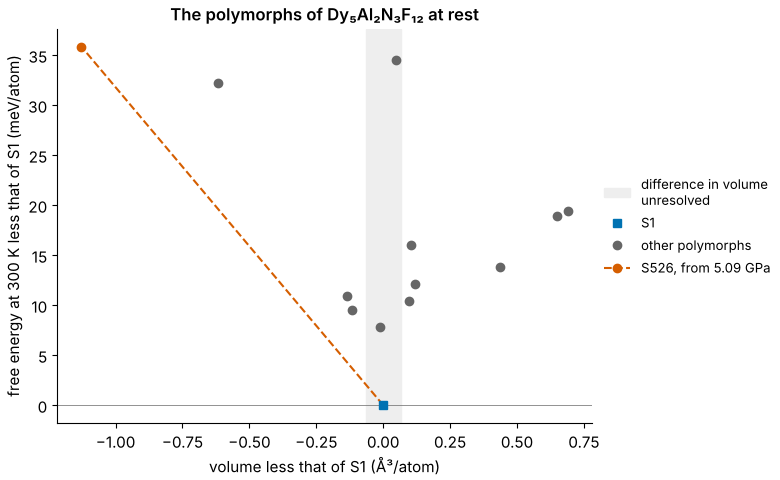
Each polymorph's free energy at 300 K against its static volume, both counted from those of S1. Pressure favours the points to the left. A dashed line leads to each polymorph that takes over, and its steepness is proportional to the pressure at which it does.

First order neglects that two polymorphs may compress differently, so it holds only at a pressure that is small beside the bulk modulus. That of S1 is 81.3 GPa, and the order is followed to a fifth of it, 16.3 GPa. At 300 K, S526 takes over from S1 at 35.86/(1.128 × 6.2415) = 5.09 GPa. Moving their difference in volume by 0.066 either way makes that 4.81 to 5.41 GPa, and each meV per atom of error in their free energies moves it by 0.14 GPa.

### How far to trust it

The thermal terms are the learned potential's and harmonic, which is poor for a polymorph with soft modes, and nothing here measures their error. The volumes are static ones at rest, so thermal expansion is left out. Only polymorphs that were calculated in DFT are compared, so a denser one that is high at rest would be missed, and so would decomposition into other compounds.
